# Thermoelectric transport: Ho2Re3H18, polymorph S1-distorted

The bands are VASP's, in r²SCAN, with a Hubbard U where the polymorph has one.

The nominal charges in Ho2Re3H18 are Ho +3, Re +4 and H -1.

## Thermoelectric transport in Ho2Re3H18 (S1-distorted)

The values are those of state S1-distorted, which stands for the polymorph. The bands, and any rates of scattering, are those of the calculation of the carriers.

### From the bands alone

The Seebeck coefficient S is the mean entropy that a carrier takes with it, over its charge. It depends on how the time between collisions changes with energy, and not on its size, so with few carriers, all of one kind, the bands nearly settle it. Rigid bands are filled to each doping. Two simple models show how much it hangs on the scattering: one time for all carriers, and a rate in proportion to the density of states, as sound waves give. σ/τ is the conductivity for each second of that one time. A mean S is tr(σS)/tr σ, in which each direction counts by its conductivity, so off-diagonal terms can put it outside the three entries shown. The second model's rate can turn the sign of S, which is that model's doing and no prediction. Where heat excites about as many carriers as the doping gives, electrons and holes cancel in S, which then hangs on the gap and on the ratio of their times.

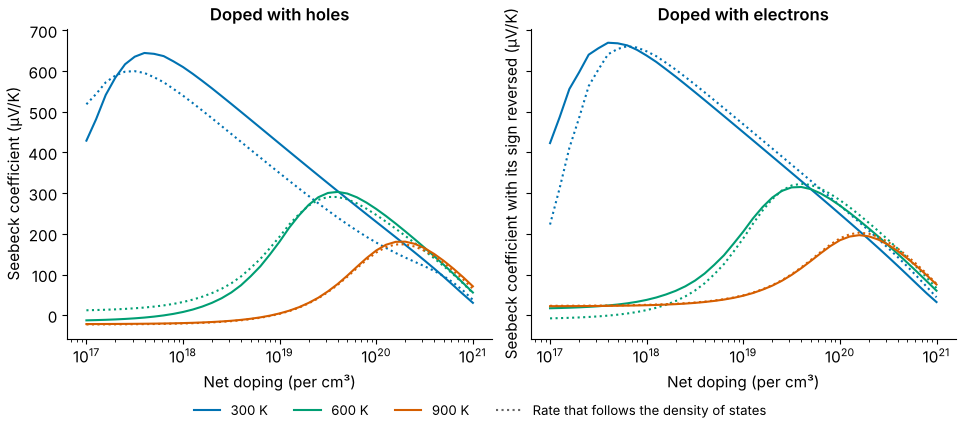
The Seebeck coefficient of Ho2Re3H18 (S1-distorted) from its bands alone, for grains side by side. Solid lines give every carrier the same time between collisions, and dotted ones a rate of scattering in proportion to the density of states.

With holes, BoltzTraP2's sums give the following, with S in μV/K:

| T (K) | Net doping per cm³ | Fermi level into the band (eV) | S xx | S yy | S zz | Mean S | Mean S in the second model | σ/τ (S/(m s)) |
| --- | --- | --- | --- | --- | --- | --- | --- | --- |
| 300 | 10¹⁷ | −0.169 | +519 | +583 | +416 | +429 | +518 | 1.01×10¹⁶ |
| 300 | 3×10¹⁷ | −0.148 | +586 | +602 | +632 | +633 | +601 | 1.92×10¹⁶ |
| 300 | 10¹⁸ | −0.118 | +521 | +524 | +613 | +610 | +539 | 5.83×10¹⁶ |
| 300 | 3×10¹⁸ | −0.090 | +430 | +432 | +527 | +524 | +450 | 1.73×10¹⁷ |
| 300 | 10¹⁹ | −0.058 | +327 | +329 | +425 | +421 | +349 | 5.74×10¹⁷ |
| 300 | 3×10¹⁹ | −0.028 | +233 | +235 | +332 | +329 | +261 | 1.70×10¹⁸ |
| 300 | 10²⁰ | +0.007 | +131 | +134 | +233 | +229 | +179 | 5.48×10¹⁸ |
| 300 | 3×10²⁰ | +0.046 | +37 | +42 | +143 | +139 | +123 | 1.52×10¹⁹ |
| 300 | 10²¹ | +0.125 | −29 | −19 | +33 | +30 | +38 | 3.79×10¹⁹ |
| 600 | 10¹⁷ | −0.185 | +9 | +126 | −20 | −13 | +12 | 7.77×10¹⁷ |
| 600 | 3×10¹⁷ | −0.184 | +13 | +130 | −16 | −8 | +17 | 7.77×10¹⁷ |
| 600 | 10¹⁸ | −0.182 | +27 | +141 | 0 | +8 | +32 | 7.76×10¹⁷ |
| 600 | 3×10¹⁸ | −0.176 | +66 | +171 | +45 | +52 | +75 | 7.85×10¹⁷ |
| 600 | 10¹⁹ | −0.157 | +169 | +241 | +176 | +181 | +193 | 8.84×10¹⁷ |
| 600 | 3×10¹⁹ | −0.116 | +248 | +268 | +299 | +299 | +290 | 1.51×10¹⁸ |
| 600 | 10²⁰ | −0.054 | +197 | +198 | +263 | +261 | +246 | 4.31×10¹⁸ |
| 600 | 3×10²⁰ | +0.013 | +113 | +111 | +173 | +171 | +163 | 1.20×10¹⁹ |
| 600 | 10²¹ | +0.119 | +79 | +56 | +55 | +56 | +54 | 3.05×10¹⁹ |
| 900 | 10¹⁷ | −0.186 | −39 | +69 | −28 | −22 | −23 | 3.49×10¹⁸ |
| 900 | 3×10¹⁷ | −0.186 | −39 | +69 | −28 | −21 | −22 | 3.49×10¹⁸ |
| 900 | 10¹⁸ | −0.186 | −37 | +71 | −26 | −19 | −20 | 3.49×10¹⁸ |
| 900 | 3×10¹⁸ | −0.184 | −31 | +76 | −21 | −14 | −15 | 3.49×10¹⁸ |
| 900 | 10¹⁹ | −0.178 | −12 | +94 | −2 | +4 | +3 | 3.49×10¹⁸ |
| 900 | 3×10¹⁹ | −0.162 | +42 | +139 | +48 | +55 | +53 | 3.58×10¹⁸ |
| 900 | 10²⁰ | −0.114 | +157 | +213 | +155 | +159 | +154 | 4.69×10¹⁸ |
| 900 | 3×10²⁰ | −0.031 | +191 | +213 | +165 | +168 | +161 | 9.80×10¹⁸ |
| 900 | 10²¹ | +0.100 | +185 | +216 | +66 | +71 | +65 | 2.41×10¹⁹ |

With four different tenths of the k-points left out of the fit, the mean S at 300 K and 10¹⁹ holes per cm³ is +422.6, +422.2, +422.4 and +421.2.

With electrons, BoltzTraP2's sums give the following, with S in μV/K:

| T (K) | Net doping per cm³ | Fermi level into the band (eV) | S xx | S yy | S zz | Mean S | Mean S in the second model | σ/τ (S/(m s)) |
| --- | --- | --- | --- | --- | --- | --- | --- | --- |
| 300 | 10¹⁷ | −0.199 | −177 | +24 | −443 | −423 | −223 | 9.89×10¹⁵ |
| 300 | 3×10¹⁷ | −0.178 | −542 | −439 | −656 | −652 | −594 | 1.84×10¹⁶ |
| 300 | 10¹⁸ | −0.148 | −594 | −571 | −635 | −638 | −648 | 5.56×10¹⁶ |
| 300 | 3×10¹⁸ | −0.119 | −516 | −504 | −549 | −553 | −571 | 1.65×10¹⁷ |
| 300 | 10¹⁹ | −0.088 | −414 | −404 | −446 | −450 | −469 | 5.49×10¹⁷ |
| 300 | 3×10¹⁹ | −0.059 | −319 | −309 | −350 | −354 | −375 | 1.64×10¹⁸ |
| 300 | 10²⁰ | −0.025 | −215 | −205 | −245 | −249 | −270 | 5.41×10¹⁸ |
| 300 | 3×10²⁰ | +0.013 | −120 | −112 | −144 | −148 | −170 | 1.56×10¹⁹ |
| 300 | 10²¹ | +0.094 | −40 | −39 | −31 | −32 | −44 | 4.11×10¹⁹ |
| 600 | 10¹⁷ | −0.216 | +5 | +123 | −25 | −17 | +8 | 7.77×10¹⁷ |
| 600 | 3×10¹⁷ | −0.215 | +1 | +119 | −30 | −22 | +3 | 7.77×10¹⁷ |
| 600 | 10¹⁸ | −0.213 | −14 | +107 | −46 | −38 | −13 | 7.78×10¹⁷ |
| 600 | 3×10¹⁸ | −0.207 | −54 | +70 | −89 | −82 | −57 | 7.91×10¹⁷ |
| 600 | 10¹⁹ | −0.188 | −177 | −62 | −211 | −206 | −189 | 9.04×10¹⁷ |
| 600 | 3×10¹⁹ | −0.147 | −298 | −247 | −314 | −313 | −317 | 1.57×10¹⁸ |
| 600 | 10²⁰ | −0.085 | −266 | −256 | −268 | −270 | −283 | 4.54×10¹⁸ |
| 600 | 3×10²⁰ | −0.018 | −181 | −178 | −176 | −177 | −190 | 1.29×10¹⁹ |
| 600 | 10²¹ | +0.092 | −99 | −101 | −62 | −60 | −67 | 3.45×10¹⁹ |
| 900 | 10¹⁷ | −0.215 | −40 | +68 | −29 | −22 | −23 | 3.49×10¹⁸ |
| 900 | 3×10¹⁷ | −0.215 | −40 | +68 | −30 | −23 | −24 | 3.49×10¹⁸ |
| 900 | 10¹⁸ | −0.214 | −42 | +66 | −31 | −25 | −26 | 3.49×10¹⁸ |
| 900 | 3×10¹⁸ | −0.213 | −48 | +60 | −37 | −30 | −31 | 3.50×10¹⁸ |
| 900 | 10¹⁹ | −0.207 | −67 | +41 | −55 | −48 | −49 | 3.53×10¹⁸ |
| 900 | 3×10¹⁹ | −0.191 | −117 | −14 | −102 | −96 | −97 | 3.70×10¹⁸ |
| 900 | 10²⁰ | −0.142 | −211 | −152 | −188 | −184 | −189 | 5.08×10¹⁸ |
| 900 | 3×10²⁰ | −0.058 | −213 | −203 | −179 | −176 | −183 | 1.11×10¹⁹ |
| 900 | 10²¹ | +0.078 | −140 | −145 | −80 | −75 | −77 | 2.87×10¹⁹ |

With four different tenths of the k-points left out of the fit, the mean S at 300 K and 10¹⁹ electrons per cm³ is −451.0, −450.0, −450.3 and −451.3.

### Limits

The error bar on a Seebeck coefficient from the bands alone is its largest change when a tenth of the k-points is left out of the fit. That covers the sampling alone, and not the functional or the model. This is S1 with the Re–Re bonds alternating, as it relaxes at 0 K. The distortion and its gap are held as they are at every temperature, and the temperature at which they go wasn't calculated here. Along (0.98, 0.00, 0.19) and [−1 1 0] the holes' mass is over 3, so their motion that way would be by hopping, and band transport's values along it aren't to be believed. Along (0.98, 0.00, 0.19) and [−1 1 0] the electrons' mass is over 3, so their motion that way would be by hopping, and band transport's values along it aren't to be believed. Heat excites so many carriers across this gap that a net doping of 10¹⁷ means 1.4×10¹⁷ holes or 1.4×10¹⁷ electrons per cm³ at 300 K, and the masses are for those. Spin–orbit coupling is left out of S1-distorted, though heavy elements make up much of a band edge in the run that relaxed the cell, so that side's mass is uncertain. The 4f electrons are held in the core, so their levels and moments, which may trap or scatter carriers, are left out. No power factor is given. The least direct gap is under 0.5 eV in the r²SCAN+rVV10 run that relaxed the cell, so the lightest mass is probably too small. The bands are taken as rigid, and as they are at 0 K. Whether the crystal can be doped so far, or survives these temperatures, isn't decided here.
